# Raman spectra of a single crystal: Lu2Cr3I12F3, polymorph S1

The nominal charges in Lu2Cr3I12F3 are Lu +3, Cr +3, I -1 and F -1.

The modes are from r²SCAN+rVV10 with a Hubbard U of 3.8 eV on Cr, and the response to a field from HSE06, in our DFT code. The log of the vibrations tells of the spins and the U.

A single crystal shows a mode's Raman tensor entry by entry. With the laser polarised along i and the analyser along j, a line's area goes as the square of the entry ij, summed over a degenerate mode's partners, times (ν₀ − ν)⁴ (n + 1)/ν, as in a powder. So turning the crystal sorts the lines by symmetry. The tensors are those calculated for the Raman spectrum, in the Cartesian axes of the relaxed cell, and are printed in its log.

The largest area is that of the mode at 99 cm⁻¹ (Ag) in the geometry xx, where the squared entry is 53.2456 Å⁴/amu. With that as 100, at 532 nm and 300 K, the areas are:

| cm⁻¹ | Symmetry | xx | yy | zz | yz | xz | xy |
| --- | --- | --- | --- | --- | --- | --- | --- |
| 19.7 | Bg | 0.0 | 0.0 | 0.0 | 3.5 | 0.0 | 0.4 |
| 24.2 | Ag | 35.4 | 0.1 | 28.9 | 0.0 | 0.0 | 0.0 |
| 28.6 | Bg | 0.0 | 0.0 | 0.0 | 0.4 | 0.0 | 1.1 |
| 33.3 | Ag | 20.7 | 1.5 | 0.1 | 0.0 | 5.4 | 0.0 |
| 36.9 | Bg | 0.0 | 0.0 | 0.0 | 0.0 | 0.0 | 1.0 |
| 38.8 | Ag | 16.3 | 0.4 | 2.7 | 0.0 | 0.1 | 0.0 |
| 40.5 | Bg | 0.0 | 0.0 | 0.0 | 0.9 | 0.0 | 1.8 |
| 45.9 | Ag | 1.9 | 0.8 | 0.1 | 0.0 | 0.0 | 0.0 |
| 46.0 | Bg | 0.0 | 0.0 | 0.0 | 0.6 | 0.0 | 10.1 |
| 47.2 | Ag | 0.1 | 0.1 | 0.0 | 0.0 | 1.6 | 0.0 |
| 50.2 | Bg | 0.0 | 0.0 | 0.0 | 0.1 | 0.0 | 1.2 |
| 52.8 | Ag | 0.0 | 0.9 | 0.8 | 0.0 | 1.6 | 0.0 |
| 55.1 | Ag | 0.2 | 8.1 | 3.6 | 0.0 | 1.4 | 0.0 |
| 59.5 | Bg | 0.0 | 0.0 | 0.0 | 0.9 | 0.0 | 0.6 |
| 61.8 | Ag | 0.0 | 0.3 | 3.1 | 0.0 | 11.7 | 0.0 |
| 64.0 | Ag | 3.6 | 0.1 | 0.3 | 0.0 | 0.1 | 0.0 |
| 65.5 | Bg | 0.0 | 0.0 | 0.0 | 0.1 | 0.0 | 0.9 |
| 70.4 | Ag | 0.0 | 16.6 | 10.4 | 0.0 | 2.2 | 0.0 |
| 77.5 | Ag | 0.0 | 2.3 | 2.3 | 0.0 | 4.4 | 0.0 |
| 78.1 | Bg | 0.0 | 0.0 | 0.0 | 0.0 | 0.0 | 0.1 |
| 82.7 | Ag | 14.7 | 2.9 | 1.0 | 0.0 | 0.0 | 0.0 |
| 84.9 | Bg | 0.0 | 0.0 | 0.0 | 0.0 | 0.0 | 0.2 |
| 86.7 | Ag | 1.0 | 0.7 | 0.1 | 0.0 | 0.1 | 0.0 |
| 90.0 | Bg | 0.0 | 0.0 | 0.0 | 0.9 | 0.0 | 5.4 |
| 91.8 | Bg | 0.0 | 0.0 | 0.0 | 0.1 | 0.0 | 0.0 |
| 93.7 | Ag | 8.9 | 13.6 | 4.7 | 0.0 | 1.2 | 0.0 |
| 97.5 | Bg | 0.0 | 0.0 | 0.0 | 2.8 | 0.0 | 0.9 |
| 98.5 | Bg | 0.0 | 0.0 | 0.0 | 27.6 | 0.0 | 0.9 |
| 98.6 | Ag | 100.0 | 7.5 | 8.2 | 0.0 | 4.3 | 0.0 |
| 102.7 | Bg | 0.0 | 0.0 | 0.0 | 0.0 | 0.0 | 1.2 |
| 103.3 | Ag | 16.3 | 1.7 | 0.5 | 0.0 | 0.6 | 0.0 |
| 106.2 | Ag | 4.5 | 4.2 | 12.8 | 0.0 | 2.9 | 0.0 |
| 106.4 | Ag | 5.1 | 2.4 | 1.5 | 0.0 | 0.0 | 0.0 |
| 107.3 | Bg | 0.0 | 0.0 | 0.0 | 0.0 | 0.0 | 2.1 |
| 111.9 | Bg | 0.0 | 0.0 | 0.0 | 0.0 | 0.0 | 3.2 |
| 112.5 | Ag | 0.1 | 6.5 | 4.6 | 0.0 | 0.0 | 0.0 |
| 117.2 | Ag | 31.2 | 42.7 | 74.1 | 0.0 | 0.8 | 0.0 |
| 117.3 | Ag | 32.5 | 16.0 | 24.5 | 0.0 | 0.5 | 0.0 |
| 118.1 | Bg | 0.0 | 0.0 | 0.0 | 0.0 | 0.0 | 1.3 |
| 125.9 | Ag | 2.5 | 0.6 | 2.8 | 0.0 | 2.1 | 0.0 |
| 127.0 | Bg | 0.0 | 0.0 | 0.0 | 0.3 | 0.0 | 0.3 |
| 140.4 | Ag | 1.2 | 0.0 | 1.1 | 0.0 | 0.0 | 0.0 |
| 144.1 | Ag | 0.0 | 0.0 | 0.0 | 0.0 | 1.2 | 0.0 |
| 156.3 | Bg | 0.0 | 0.0 | 0.0 | 0.1 | 0.0 | 0.6 |
| 166.0 | Ag | 0.1 | 0.1 | 0.8 | 0.0 | 0.1 | 0.0 |
| 210.3 | Bg | 0.0 | 0.0 | 0.0 | 0.0 | 0.0 | 0.1 |
| 216.3 | Bg | 0.0 | 0.0 | 0.0 | 0.4 | 0.0 | 0.1 |
| 217.1 | Ag | 12.5 | 0.4 | 0.2 | 0.0 | 0.2 | 0.0 |
| 219.5 | Bg | 0.0 | 0.0 | 0.0 | 0.0 | 0.0 | 0.0 |
| 222.1 | Bg | 0.0 | 0.0 | 0.0 | 0.1 | 0.0 | 0.4 |
| 229.6 | Ag | 0.1 | 0.1 | 0.0 | 0.0 | 0.0 | 0.0 |
| 232.9 | Ag | 1.0 | 0.3 | 0.4 | 0.0 | 0.0 | 0.0 |
| 239.0 | Bg | 0.0 | 0.0 | 0.0 | 1.1 | 0.0 | 0.0 |
| 240.1 | Ag | 1.4 | 0.2 | 0.0 | 0.0 | 0.0 | 0.0 |
| 317.8 | Ag | 0.0 | 0.0 | 0.1 | 0.0 | 0.0 | 0.0 |
| 337.0 | Bg | 0.0 | 0.0 | 0.0 | 0.0 | 0.0 | 0.0 |
| 343.1 | Ag | 0.0 | 0.0 | 0.0 | 0.0 | 0.0 | 0.0 |
| 420.2 | Bg | 0.0 | 0.0 | 0.0 | 0.1 | 0.0 | 0.0 |
| 432.4 | Ag | 0.1 | 0.1 | 0.0 | 0.0 | 0.0 | 0.0 |
| 435.1 | Bg | 0.0 | 0.0 | 0.0 | 0.1 | 0.0 | 0.1 |

The Raman tensors are static ones, which hold for a laser well below the crystal's electronic transitions. On its k-mesh, r²SCAN+rVV10+U gives a gap of 0.65 eV and a smallest direct gap of 0.69 eV. The HSE06 run for the field gives a gap of 1.66 eV on its own mesh. The laser's 2.33 eV is above every gap calculated here, so the crystal is likely to absorb the light and scatter it resonantly.

These gaps are only a guide to where absorption starts, since semilocal functionals tend to make gaps too small, a k-mesh can miss the band edges, and excitons are left out. The modes' frequencies and symmetries don't depend on the laser, but the strengths are those of scattering far from resonance, and a spectrum measured with this laser may have different ones.

A band gap doesn't give the energies of any transitions within the d shell of Cr, which can lie below it. One near the laser's energy could change the lines' strengths.

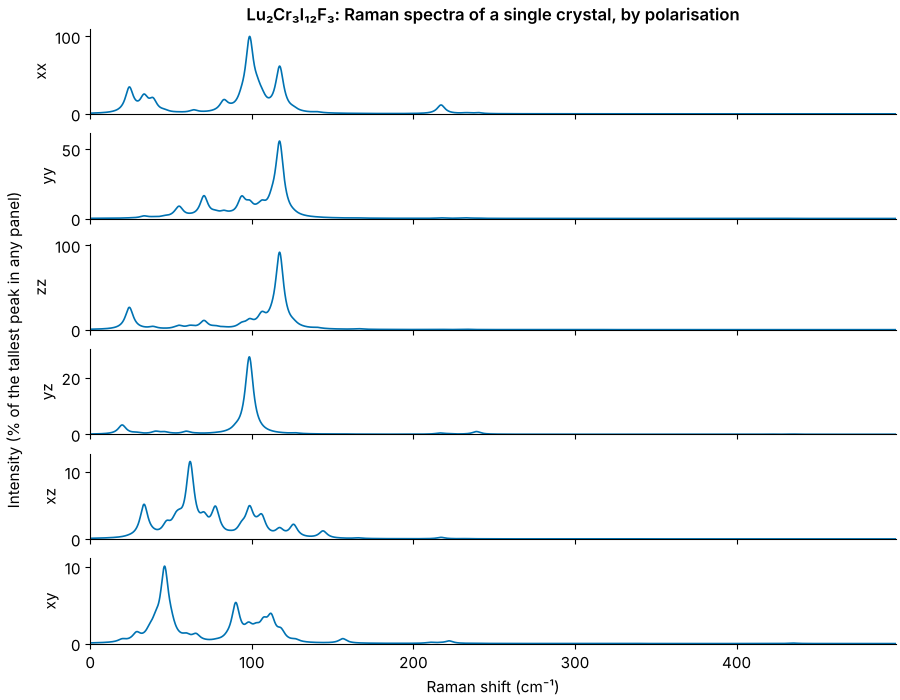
The Raman spectra of a single crystal of polymorph S1 of Lu2Cr3I12F3 at 532 nm and 300 K, with resonance left out. Each panel's two letters are the Cartesian axes along which the incoming and the scattered light are polarised, and each has its own scale. Lines are drawn 6 cm⁻¹ wide.
